# Raman spectrum: PoPtO3, polymorph S1

The nominal charges in PoPtO3 are Po +2, Pt +4 and O -2.

## The Raman tensors

A vibration scatters light if it changes the polarisability. The modes are from r²SCAN+rVV10. Third-order perturbation theory in r²SCAN, in our DFT code, gives how a shift of each atom changes the cell's polarisability. It bounds its own error by the change between its k-meshes and by a sum rule.

It returned these slopes of the polarisability in Å², for a shift of each atom along each axis, and 0.705 Å² as the bound on any one's error. They were then made to sum to zero over the atoms, and averaged over the symmetry.

| Atom | Shift | xx | yy | zz | yz | xz | xy |
| --- | --- | --- | --- | --- | --- | --- | --- |
| O1 | x | 64.1713 | 36.3494 | 23.0189 | 0.0000 | -25.4149 | 0.0000 |
| O1 | y | 0.0000 | 0.0000 | 0.0000 | -1.6817 | 0.0000 | 7.0766 |
| O1 | z | -21.3915 | -28.6789 | -10.1143 | 0.0000 | 3.8374 | 0.0000 |
| O2 | x | 64.1713 | 36.3494 | 23.0189 | 0.0000 | 25.4149 | 0.0000 |
| O2 | y | 0.0000 | 0.0000 | 0.0000 | 1.6817 | 0.0000 | 7.0766 |
| O2 | z | 21.3915 | 28.6789 | 10.1143 | 0.0000 | 3.8374 | 0.0000 |
| O3 | x | -64.1713 | -36.3494 | -23.0189 | 0.0000 | 25.4149 | 0.0000 |
| O3 | y | 0.0000 | 0.0000 | 0.0000 | 1.6817 | 0.0000 | -7.0766 |
| O3 | z | 21.3915 | 28.6789 | 10.1143 | 0.0000 | -3.8374 | 0.0000 |
| O4 | x | -64.1713 | -36.3494 | -23.0189 | 0.0000 | -25.4149 | 0.0000 |
| O4 | y | 0.0000 | 0.0000 | 0.0000 | -1.6817 | 0.0000 | -7.0766 |
| O4 | z | -21.3915 | -28.6789 | -10.1143 | 0.0000 | -3.8374 | 0.0000 |
| O5 | x | 14.1230 | 6.6857 | 7.4956 | -1.0978 | -4.9396 | -2.4775 |
| O5 | y | 0.6181 | 9.6728 | 5.9825 | -0.4234 | 5.4792 | -1.0064 |
| O5 | z | -5.0736 | -4.4807 | -1.0526 | 1.6458 | -3.7375 | 0.6125 |
| O6 | x | 14.1230 | 6.6857 | 7.4956 | -1.0978 | 4.9396 | 2.4775 |
| O6 | y | -0.6181 | -9.6728 | -5.9825 | 0.4234 | 5.4792 | -1.0064 |
| O6 | z | 5.0736 | 4.4807 | 1.0526 | -1.6458 | -3.7375 | 0.6125 |
| O7 | x | -14.1230 | -6.6857 | -7.4956 | -1.0978 | 4.9396 | -2.4775 |
| O7 | y | 0.6181 | 9.6728 | 5.9825 | 0.4234 | 5.4792 | 1.0064 |
| O7 | z | 5.0736 | 4.4807 | 1.0526 | 1.6458 | 3.7375 | 0.6125 |
| O8 | x | -14.1230 | -6.6857 | -7.4956 | -1.0978 | -4.9396 | 2.4775 |
| O8 | y | -0.6181 | -9.6728 | -5.9825 | -0.4234 | 5.4792 | 1.0064 |
| O8 | z | -5.0736 | -4.4807 | -1.0526 | -1.6458 | 3.7375 | 0.6125 |
| O9 | x | -14.1230 | -6.6857 | -7.4956 | 1.0978 | 4.9396 | 2.4775 |
| O9 | y | -0.6181 | -9.6728 | -5.9825 | 0.4234 | -5.4792 | 1.0064 |
| O9 | z | 5.0736 | 4.4807 | 1.0526 | -1.6458 | 3.7375 | -0.6125 |
| O10 | x | -14.1230 | -6.6857 | -7.4956 | 1.0978 | -4.9396 | -2.4775 |
| O10 | y | 0.6181 | 9.6728 | 5.9825 | -0.4234 | -5.4792 | 1.0064 |
| O10 | z | -5.0736 | -4.4807 | -1.0526 | 1.6458 | 3.7375 | -0.6125 |
| O11 | x | 14.1230 | 6.6857 | 7.4956 | 1.0978 | -4.9396 | 2.4775 |
| O11 | y | -0.6181 | -9.6728 | -5.9825 | -0.4234 | -5.4792 | -1.0064 |
| O11 | z | -5.0736 | -4.4807 | -1.0526 | -1.6458 | -3.7375 | -0.6125 |
| O12 | x | 14.1230 | 6.6857 | 7.4956 | 1.0978 | 4.9396 | -2.4775 |
| O12 | y | 0.6181 | 9.6728 | 5.9825 | 0.4234 | -5.4792 | -1.0064 |
| O12 | z | 5.0736 | 4.4807 | 1.0526 | 1.6458 | -3.7375 | -0.6125 |
| Pt1 | x | 0.0000 | 0.0000 | 0.0000 | 0.0000 | 0.0000 | 0.0000 |
| Pt1 | y | 0.0000 | 0.0000 | 0.0000 | 0.0000 | 0.0000 | 0.0000 |
| Pt1 | z | 0.0000 | 0.0000 | 0.0000 | 0.0000 | 0.0000 | 0.0000 |
| Pt2 | x | 0.0000 | 0.0000 | 0.0000 | 0.0000 | 0.0000 | 0.0000 |
| Pt2 | y | 0.0000 | 0.0000 | 0.0000 | 0.0000 | 0.0000 | 0.0000 |
| Pt2 | z | 0.0000 | 0.0000 | 0.0000 | 0.0000 | 0.0000 | 0.0000 |
| Pt3 | x | 0.0000 | 0.0000 | 0.0000 | 0.0000 | 0.0000 | 0.0000 |
| Pt3 | y | 0.0000 | 0.0000 | 0.0000 | 0.0000 | 0.0000 | 0.0000 |
| Pt3 | z | 0.0000 | 0.0000 | 0.0000 | 0.0000 | 0.0000 | 0.0000 |
| Pt4 | x | 0.0000 | 0.0000 | 0.0000 | 0.0000 | 0.0000 | 0.0000 |
| Pt4 | y | 0.0000 | 0.0000 | 0.0000 | 0.0000 | 0.0000 | 0.0000 |
| Pt4 | z | 0.0000 | 0.0000 | 0.0000 | 0.0000 | 0.0000 | 0.0000 |
| Po1 | x | -64.4586 | -50.7585 | -36.3053 | 0.0000 | -38.9600 | 0.0000 |
| Po1 | y | 0.0000 | 0.0000 | 0.0000 | -13.4665 | 0.0000 | -21.6334 |
| Po1 | z | -54.4936 | -43.6769 | -26.8120 | 0.0000 | -19.4640 | 0.0000 |
| Po2 | x | 64.4586 | 50.7585 | 36.3053 | 0.0000 | 38.9600 | 0.0000 |
| Po2 | y | 0.0000 | 0.0000 | 0.0000 | 13.4665 | 0.0000 | 21.6334 |
| Po2 | z | 54.4936 | 43.6769 | 26.8120 | 0.0000 | 19.4640 | 0.0000 |
| Po3 | x | -64.4586 | -50.7585 | -36.3053 | 0.0000 | 38.9600 | 0.0000 |
| Po3 | y | 0.0000 | 0.0000 | 0.0000 | 13.4665 | 0.0000 | -21.6334 |
| Po3 | z | 54.4936 | 43.6769 | 26.8120 | 0.0000 | -19.4640 | 0.0000 |
| Po4 | x | 64.4586 | 50.7585 | 36.3053 | 0.0000 | -38.9600 | 0.0000 |
| Po4 | y | 0.0000 | 0.0000 | 0.0000 | -13.4665 | 0.0000 | 21.6334 |
| Po4 | z | -54.4936 | -43.6769 | -26.8120 | 0.0000 | 19.4640 | 0.0000 |

Summing over the atoms with a mode's eigenvector, over the roots of the masses, gives its Raman tensor, in Å²/√amu. A degenerate mode has one for each partner.

| cm⁻¹ | Symmetry | xx | yy | zz | yz | xz | xy |
| --- | --- | --- | --- | --- | --- | --- | --- |
| 63.5 | B3g | 0.000 | 0.000 | 0.000 | -1.769 | 0.000 | 0.000 |
| 63.7 | Ag | 2.987 | 1.562 | 1.756 | 0.000 | 0.000 | 0.000 |
| 115.6 | Ag | -5.529 | -4.038 | -3.956 | 0.000 | 0.000 | 0.000 |
| 116.8 | B1g | 0.000 | 0.000 | 0.000 | 0.000 | 0.000 | -0.780 |
| 126.5 | B2g | 0.000 | 0.000 | 0.000 | 0.000 | -3.459 | 0.000 |
| 150.7 | B2g | 0.000 | 0.000 | 0.000 | 0.000 | -0.509 | 0.000 |
| 171.0 | B3g | 0.000 | 0.000 | 0.000 | -0.143 | 0.000 | 0.000 |
| 175.8 | Ag | 0.114 | -2.715 | -3.105 | 0.000 | 0.000 | 0.000 |
| 183.4 | B1g | 0.000 | 0.000 | 0.000 | 0.000 | 0.000 | -2.856 |
| 225.2 | B2g | 0.000 | 0.000 | 0.000 | 0.000 | 1.863 | 0.000 |
| 296.0 | Ag | 11.564 | 16.244 | 7.119 | 0.000 | 0.000 | 0.000 |
| 299.5 | B3g | 0.000 | 0.000 | 0.000 | -0.544 | 0.000 | 0.000 |
| 384.7 | B2g | 0.000 | 0.000 | 0.000 | 0.000 | -4.132 | 0.000 |
| 429.1 | Ag | -18.139 | -13.936 | -6.571 | 0.000 | 0.000 | 0.000 |
| 472.7 | B1g | 0.000 | 0.000 | 0.000 | 0.000 | 0.000 | 1.006 |
| 520.7 | B2g | 0.000 | 0.000 | 0.000 | 0.000 | -8.329 | 0.000 |
| 523.9 | Ag | -28.708 | -13.963 | -10.047 | 0.000 | 0.000 | 0.000 |
| 538.9 | B2g | 0.000 | 0.000 | 0.000 | 0.000 | 10.948 | 0.000 |
| 609.0 | B3g | 0.000 | 0.000 | 0.000 | 1.433 | 0.000 | 0.000 |
| 623.6 | B1g | 0.000 | 0.000 | 0.000 | 0.000 | 0.000 | -3.933 |
| 626.9 | B1g | 0.000 | 0.000 | 0.000 | 0.000 | 0.000 | 0.022 |
| 644.8 | Ag | -8.170 | -4.672 | -4.518 | 0.000 | 0.000 | 0.000 |
| 658.0 | B3g | 0.000 | 0.000 | 0.000 | 0.851 | 0.000 | 0.000 |
| 660.1 | B2g | 0.000 | 0.000 | 0.000 | 0.000 | -3.699 | 0.000 |

## The lines of a powder

A powder sees only a tensor's mean a and its anisotropy γ, summed in squares over any partners. The activity, here for each primitive cell, is 45a² + 7γ², and the depolarisation ratio is 3γ²/(45a² + 4γ²), which is 0.75 unless the mode keeps the whole symmetry. For the strongest line, at 524 cm⁻¹ (Ag), a² = 308.7915 and γ² = 290.4816 Å⁴/amu, so 45a² + 7γ² = 15928.99. A line's area is the activity times (ν₀ − ν)⁴ (n + 1)/ν, where ν₀ is the laser's 18,797 cm⁻¹ and n is the mode's occupation, here 0.088 at 300 K. As the share of the light that is sent straight back, this line's is 7513 × 10⁻⁹ per cm and steradian.

| cm⁻¹ | Symmetry | a² | γ² | Activity (Å⁴/amu) | Depolarisation | Area (strongest = 100) | Kinetic energy and motion |
| --- | --- | --- | --- | --- | --- | --- | --- |
| 63.5 | B3g | 0 | 9.39 | 65.7 | 0.75 | 13.2 | Po 95% |
| 63.7 | Ag | 4.42 | 1.79 | 211 | 0.03 | 42.1 | Po 92% |
| 115.6 | Ag | 20.3 | 2.35 | 931 | 0.01 | 62.5 | Po 95% |
| 116.8 | B1g | 0 | 1.82 | 12.8 | 0.75 | 0.8 | O 100% |
| 126.5 | B2g | 0 | 35.9 | 251 | 0.75 | 14.4 | Po 94% |
| 150.7 | B2g | 0 | 0.779 | 5.45 | 0.75 | 0.2 | Po 91% |
| 171.0 | B3g | 0 | 0.0617 | 0.432 | 0.75 | 0.0 | O 97% |
| 175.8 | Ag | 3.62 | 9.26 | 228 | 0.14 | 7.4 | O 95% |
| 183.4 | B1g | 0 | 24.5 | 171 | 0.75 | 5.2 | Po 99% |
| 225.2 | B2g | 0 | 10.4 | 72.9 | 0.75 | 1.6 | O 90% |
| 296.0 | Ag | 136 | 62.5 | 6536 | 0.03 | 92.5 | O 93% |
| 299.5 | B3g | 0 | 0.889 | 6.23 | 0.75 | 0.1 | O 98% |
| 384.7 | B2g | 0 | 51.2 | 359 | 0.75 | 3.4 | O 99% |
| 429.1 | Ag | 166 | 103 | 8188 | 0.04 | 67.5 | O 99% |
| 472.7 | B1g | 0 | 3.04 | 21.3 | 0.75 | 0.2 | O 100% |
| 520.7 | B2g | 0 | 208 | 1457 | 0.75 | 9.2 | O 100%; stretches Pt–O |
| 523.9 | Ag | 309 | 290 | 15929 | 0.06 | 100.0 | O 100%; stretches Pt–O |
| 538.9 | B2g | 0 | 360 | 2517 | 0.75 | 15.2 | O 98% |
| 609.0 | B3g | 0 | 6.16 | 43.1 | 0.75 | 0.2 | O 100%; stretches Pt–O |
| 623.6 | B1g | 0 | 46.4 | 325 | 0.75 | 1.6 | O 100%; stretches Pt–O |
| 626.9 | B1g | 0 | 0.0014 | 0.0101 | 0.75 | 0.0 | O 100%; stretches Pt–O |
| 644.8 | Ag | 33.5 | 12.8 | 1596 | 0.02 | 7.6 | O 100%; stretches Pt–O |
| 658.0 | B3g | 0 | 2.17 | 15.2 | 0.75 | 0.1 | O 100%; stretches Pt–O |
| 660.1 | B2g | 0 | 41.0 | 287 | 0.75 | 1.3 | O 99%; stretches Pt–O |

The Raman tensors are static ones, which hold for a laser well below the crystal's electronic transitions. On its k-mesh, r²SCAN+rVV10 gives a gap of 1.35 eV and a smallest direct gap of 1.40 eV. The r²SCAN run for the field gives a gap of 1.36 eV on its own mesh. HSE06 gives 1.99 eV, on the mesh of its run in a field. The laser's 2.33 eV is above every gap calculated here, so the crystal is likely to absorb the light and scatter it resonantly.

These gaps are only a guide to where absorption starts, since semilocal functionals tend to make gaps too small, a k-mesh can miss the band edges, and excitons are left out. The modes' frequencies and symmetries don't depend on the laser, but the strengths are those of scattering far from resonance, and a spectrum measured with this laser may have different ones.

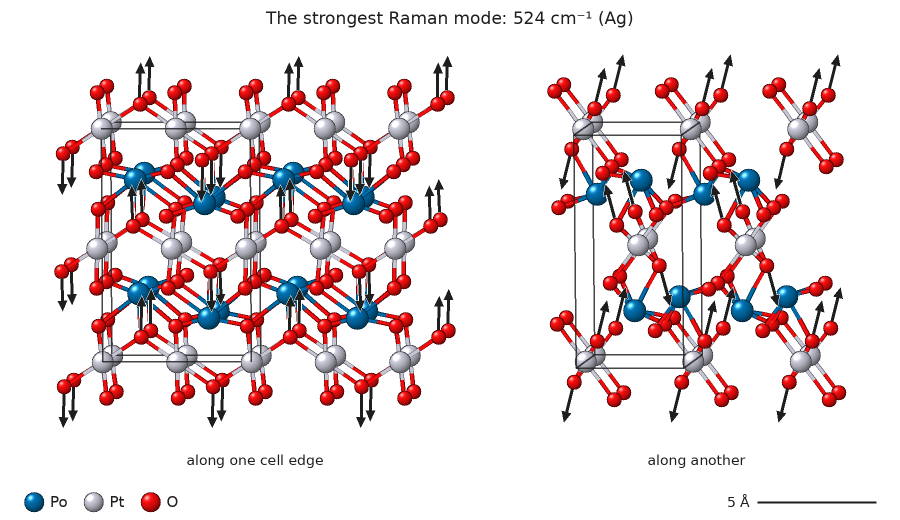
The strongest Raman mode of polymorph S1 of PoPtO3, at 524 cm⁻¹ (Ag). Its kinetic energy and motion: O 100%; stretches Pt–O. The arrows give the atoms' displacements, much enlarged and seen along two edges of the cell. Those under 15% of the largest are left out.

With each line a Lorentzian of 6 cm⁻¹, an assumed width, the spectrum's peaks are as follows, in % of the tallest.

| cm⁻¹ | Height |
| --- | --- |
| 64 | 52.8 |
| 116 | 61.4 |
| 126 | 18.3 |
| 150 | 1.1 |
| 176 | 8.1 |
| 183 | 6.2 |
| 225 | 1.8 |
| 296 | 88.3 |
| 385 | 3.8 |
| 429 | 64.5 |
| 473 | 0.9 |
| 524 | 100.0 |
| 539 | 18.5 |
| 609 | 0.5 |
| 624 | 1.8 |
| 645 | 7.5 |
| 660 | 1.7 |

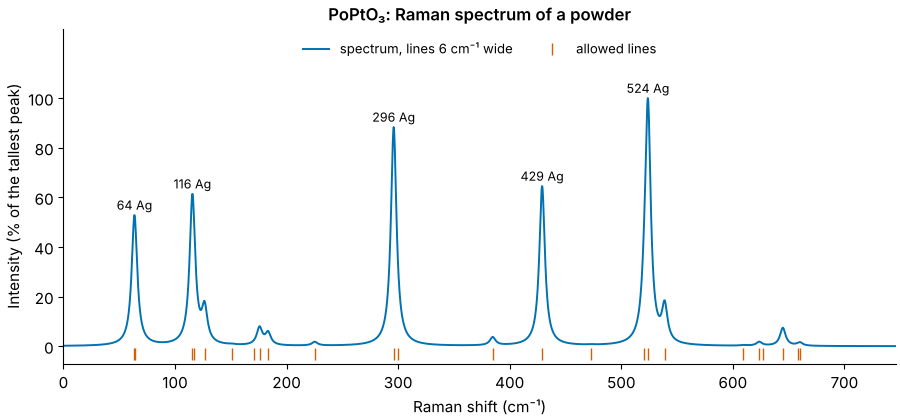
The Stokes Raman spectrum of a powder of polymorph S1 of PoPtO3, for a laser at 532 nm and 300 K, with resonance left out, with an assumed width of 6 cm⁻¹. The ticks mark every real line that symmetry allows.

## Error bars

The program's bound of 0.705 Å² is 1% of the largest slope, 64.5 Å². An area goes as a slope's square, so the strongest lines' areas are within about 3%, and weak lines' less well.

The error bars are numerical, and rounded up. They leave out the functional's own error, which is usually the larger, and all effects of temperature.

```
Our DFT code, r²SCAN, the Raman tensors by third-order perturbation theory: 20 atoms (Pnma at rest), 5×4×3 k-points, 500 eV, 7.6 min on one NVIDIA GB200 GPU
```

## Limits

The polarisability is the static one. Widths are assumed, and overtones and longitudinal lines are left out.
